# The orderings of Al3Co2Cu9B2P2Cl36 on framework F1

The nominal charges in Al3Co2Cu9B2P2Cl36 are Al +3, Co +3, Cu +1, B +3, P +3 and Cl -1. This lists ways in which its elements can be arranged on one framework, each relaxed, atoms and cell together. These energies come from a learned interatomic potential, not from DFT, and are for static structures at zero pressure.

Framework F1 was taken from state S1. In its cell of 54 atoms, B, Al, P and Co share sites, which gives 7560 arrangements. With the shared sites taken as alike it has space group P1, and 1 symmetry operations map the cell on itself. 1263 distinct ones were relaxed. A lattice cluster expansion proposed most of them, by importance sampling, but every energy is the potential's own. In 373 the atoms left the framework as they relaxed.

The mean cell, in Å and degrees: a 11.720, b 11.729, c 11.822, α 68.2, β 65.7, γ 67.0
Its other atoms, in fractional coordinates:
Cu 0.763 0.928 0.607
Cu 0.599 0.770 0.936
Cu 0.686 0.600 0.384
Cu 0.168 0.180 0.659
Cu 0.271 0.048 0.340
Cu 0.102 0.246 0.950
Cu 0.990 0.528 0.481
Cu 0.581 0.270 0.456
Cu 0.822 0.345 0.820
Cl 0.875 0.018 0.176
Cl 0.807 0.150 0.461
Cl 0.679 0.858 0.518
Cl 0.507 0.210 0.335
Cl 0.972 0.812 0.622
Cl 0.944 0.965 0.911
Cl 0.808 0.606 0.972
Cl 0.639 0.983 0.793
Cl 0.093 0.595 0.053
Cl 0.029 0.717 0.354
Cl 0.916 0.414 0.410
Cl 0.742 0.768 0.210
Cl 0.204 0.382 0.485
Cl 0.149 0.499 0.800
Cl 0.028 0.261 0.814
Cl 0.828 0.563 0.681
Cl 0.305 0.145 0.953
Cl 0.248 0.272 0.231
Cl 0.125 0.964 0.312
Cl 0.948 0.326 0.126
Cl 0.439 0.915 0.378
Cl 0.358 0.041 0.687
Cl 0.243 0.743 0.759
Cl 0.068 0.103 0.571
Cl 0.514 0.714 0.840
Cl 0.473 0.815 0.133
Cl 0.368 0.518 0.184
Cl 0.169 0.877 0.031
Cl 0.630 0.474 0.298
Cl 0.572 0.594 0.576
Cl 0.449 0.300 0.647
Cl 0.264 0.674 0.457
Cl 0.745 0.256 0.729
Cl 0.702 0.362 0.034
Cl 0.578 0.071 0.076
Cl 0.393 0.450 0.899
The shared sites:
1 0.335 0.348 0.294
2 0.638 0.686 0.655
3 0.095 0.791 0.437
4 0.561 0.896 0.194
5 0.775 0.445 0.102
6 0.009 0.999 0.020
7 0.221 0.574 0.879
8 0.431 0.119 0.769
9 0.883 0.232 0.551

Each line gives the elements on the shared sites in that order, the space group before relaxing if it isn't P1, the number of arrangements that symmetry makes the same as this one, the relaxed volume in Å³/atom, and the energy in meV per atom above the lowest state of Al3Co2Cu9B2P2Cl36 that the search found. These are the 100 lowest of the 1263, in no order.

Al B B Al Co P P Co Al, ×1, 23.90, +8.9
Al Al B B Co P P Co Al, ×1, 24.03, +9.4
B Al B Al Co P P Al Co, ×1, 23.76, +1.8
B Al Al Al Co P P Co B, ×1, 23.93, +9.9
Al Co Al P Al B P Co B, ×1, 24.31, +15.4
Al Al B Al Co P P B Co, ×1, 23.92, +3.7
Al Al Al B B P P Co Co, ×1, 23.80, +2.8
Al B Al Al B P P Co Co, ×1, 23.61, +2.7
Co B Al Al B P P Al Co, ×1, 23.85, +2.6
Al Co B Al B P P Al Co, ×1, 23.95, +4.0
B Co Al Al Co P P B Al, ×1, 24.09, +10.3
Co Al Al B B P P Al Co, ×1, 23.98, +3.4
Al Co Al Al B P P Co B, ×1, 23.96, +13.9
Al Al Co B Co P P B Al, ×1, 24.30, +15.1
P Al Al B B Al P Co Co, ×1, 24.00, +15.3
Co Co B B Al P P Al Al, ×1, 24.29, +14.7
B Al Al B Al P P Co Co, ×1, 23.74, 0.0
B B Al Al Al P P Co Co, ×1, 23.59, 0.0
P B Al Al B Al P Co Co, ×1, 23.70, +13.4
B Co Al Al Al P P Co B, ×1, 24.04, +10.2
Al Co B Al Al P P B Co, ×1, 24.00, +5.3
Co Al Al B Al P P B Co, ×1, 23.78, +11.1
Co B Al Al Al P P B Co, ×1, 23.58, +10.5
Al Co B B Al P P Co Al, ×1, 24.09, +8.7
B Co B Al Al P P Al Co, ×1, 23.70, +2.9
Al Co Co B Al P P Al B, ×1, 24.26, +15.4
P B Al Al Co Al P B Co, ×1, 23.78, +14.9
B Al B Al Al P P Co Co, ×1, 23.68, +0.5
Co Al B B Al P P Co Al, ×1, 24.18, +13.3
B Co Al B Al P P Al Co, ×1, 23.71, +2.1
B Al Co Al Al P P B Co, ×1, 23.62, +13.7
Co B B Al Al P P Co Al, ×1, 23.97, +13.7
B Al Co B Al P P Co Al, ×1, 24.12, +12.6
B B Al Co Al P P Al Co, ×1, 23.59, +13.9
Co Al B Al Al P P B Co, ×1, 23.76, +12.1
B B Co Al Al P P Co Al, ×1, 23.94, +10.1
Al Co Al B Al P P B Co, ×1, 23.98, +4.6
Al B Al Al Co P P B Co, ×1, 23.70, +2.2
Al Al B Al B P P Co Co, ×1, 23.74, +2.8
Al Al Al B Co P P B Co, ×1, 23.97, +3.2
B Al Al B Co P P Al Co, ×1, 23.80, +1.3
B B Al Al Co P P Al Co, ×1, 23.63, +0.7
Al B Al B Co P P Co Al, ×1, 23.98, +8.9
B Al Co Al B P P Al Co, ×1, 23.52, +14.0
Al B Al Co B P P Al Co, ×1, 24.01, +13.6
Al Co B B Co P P Al Al, ×1, 24.15, +9.7
B Co Al Al Co P P Al B, ×1, 24.05, +10.7
Co Al B Al B P P Al Co, ×1, 23.94, +6.8
Al Co Al B B P P Al Co, ×1, 23.97, +3.8
B Co Al Al B P P Co Al, ×1, 23.90, +9.7
Al Co B Al Al P P Co B, ×1, 23.83, +12.1
Co Al Al B Al P P Co B, ×1, 24.18, +14.6
Al B Co B Al P P Co Al, ×1, 24.11, +13.4
B Co Al Al Al P P B Co, ×1, 23.88, +4.2
B B Co Al Al P P Al Co, ×1, 23.53, +11.3
B Al Co B Al P P Al Co, ×1, 23.71, +12.2
Co B B Al Al P P Al Co, ×1, 23.60, +10.6
Co Al B B Al P P Al Co, ×1, 23.77, +11.0
B Co Al B Al P P Co Al, ×1, 24.07, +7.6
Al B Co Al Al P P B Co, ×1, 23.50, +13.3
Al Al B B Al P P Co Co, ×1, 23.81, +1.2
Al B B Al Al P P Co Co, ×1, 23.69, +0.9
P B Al B Co Al P Al Co, ×1, 23.75, +14.6
Al Co Al B Co P P Al B, ×1, 24.12, +11.1
Al Co B Al Co P P B Al, ×1, 24.13, +11.8
Co Al B Al B P P Co Al, ×1, 24.07, +15.2
B Co Al Al B P P Al Co, ×1, 23.82, +3.1
Al Co Al B B P P Co Al, ×1, 24.16, +10.3
B Al Al Co B P P Al Co, ×1, 24.04, +14.3
B Co B Al Co P P Al Al, ×1, 23.99, +9.7
Al Co Al Al B P P B Co, ×1, 24.02, +5.3
Al Al Co B B P P Al Co, ×1, 23.66, +15.3
Al B Al B Co P P Al Co, ×1, 23.68, +2.1
B B Al Al Co P P Co Al, ×1, 23.86, +7.8
B Al Al B Co P P Co Al, ×1, 24.06, +7.7
Al Al B Al Co P P Co B, ×1, 23.89, +11.8
B Al Al Al Co P P B Co, ×1, 23.92, +2.4
Co Co Al B B P P Al Al, ×1, 24.27, +14.0
Co Al Al Al B P P B Co, ×1, 23.97, +6.3
B Co Al B Co P P Al Al, ×1, 24.07, +8.5
Al Co B Al Co P P Al B, ×1, 24.05, +12.4
Al Co B Al B P P Co Al, ×1, 23.97, +11.2
Al Co Al B Co P P B Al, ×1, 24.22, +10.6
Co Al Al B B P P Co Al, ×1, 24.12, +14.7
Co B Al Al B P P Co Al, ×1, 23.88, +15.3
Al B Al Al Co P P Co B, ×1, 23.77, +11.2
Al Al Al B Co P P Co B, ×1, 24.03, +10.4
B Al Al Al B P P Co Co, ×1, 23.64, +1.4
B Al B Al Co P P Co Al, ×1, 23.93, +8.8
Al Al B B Co P P Al Co, ×1, 23.81, +2.5
B Co Co Al B P P Al Al, ×1, 24.17, +15.4
Al B B Al Co P P Al Co, ×1, 23.67, +1.6
B Co B Al Al P P Co Al, ×1, 23.78, +8.9
Al Co B B Al P P Al Co, ×1, 23.84, +3.1
B Al Co Al Al P P Co B, ×1, 24.14, +14.8
Co B Al B Al P P Al Co, ×1, 23.57, +10.1
Al B B Co Al P P Al Co, ×1, 23.72, +14.6
Co Al B Al Al P P Co B, ×1, 24.13, +15.4
Al Co Al B Al P P Co B, ×1, 24.00, +11.1
Al B Al B Al P P Co Co, ×1, 23.72, +1.4

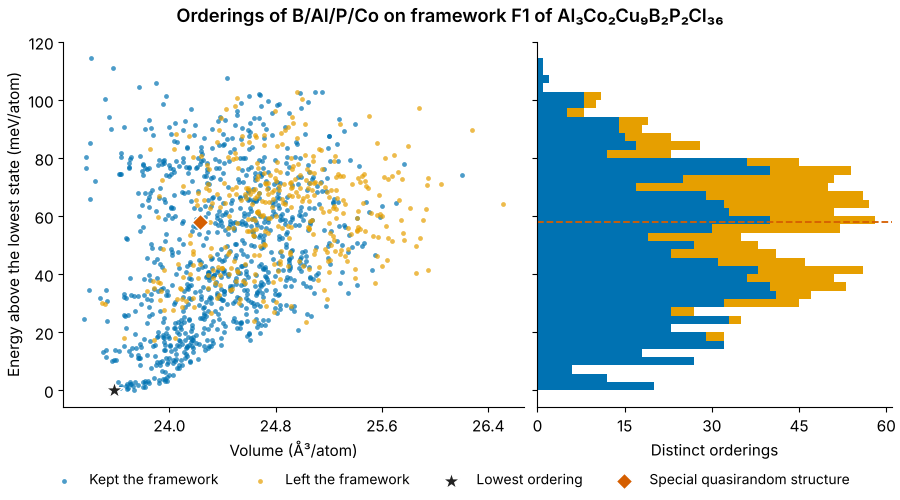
A sample of 1,263 orderings of B/Al/P/Co in the 54-atom cell of framework F1, weighted towards low energies, lies from 0.0 to +114.3 meV/atom once relaxed. The special quasirandom structure lies at +57.9. In 373 the atoms left the framework.
